# Inelastic neutron scattering: Na2Li3In2Cu3Ag2Sn4S2O12, polymorph F1

The nominal charges in Na2Li3In2Cu3Ag2Sn4S2O12 are Na +1, Li +1, In +1, Cu +1, Ag +1, Sn +4, S -2 and O -2.

The phonons here are calculated in the learned interatomic potential that was used for the structure search.

A neutron that creates a phonon loses that phonon's energy, so the scattering at each momentum transfer Q maps the spectrum. For one mode of angular frequency ω and eigenvector e, the strength is |Σ b·exp(−Q·U·Q/2)·(Q·e)/√m|²·(n + 1)·ħ/(2ω). Σ runs over the primitive cell's N atoms, b is the natural element's coherent scattering length in pymatgen's table, U the atom's mean square displacement, m its mass and n the mode's occupation. The dynamical matrix is taken at Q with the atoms' positions in its phases, so e already holds the phase factor through which the atoms interfere. S(Q, E) is the sum of the strengths in an energy bin, averaged over the directions of Q, and divided by N and by the bin's width. Modes under 0.1 THz are left out.

Polymorph F1's values are those of ordering F1-1 (P1, 30 atoms) alone. It stands for 100% of the weight at 300 K, which is its own and that of any other orderings that weren't calculated and are assigned to it. It is periodic, so disorder among the sites isn't included.

## Polymorph F1

The phonons are the learned potential's, from a supercell of 2940 atoms. In each of 40 shells of Q, 0.25 1/Å thick, 100 vectors were drawn at random. The table gives S(Q, E) in thousandths of fm² per meV and atom, averaged over ranges of Q in 1/Å. Empty rows are skipped. Below the optical modes the scattering comes from few of the vectors, and is the least sure. Warming fills the low modes, but its thermal factor also weakens every one-phonon line, so the warm spectrum can lie under the cold one at high energies.

| Energy (meV) | 20 K, Q 0 to 2 | 20 K, Q 2 to 4 | 20 K, Q 4 to 6 | 20 K, Q 6 to 8 | 20 K, Q 8 to 10 | 300 K, Q 2 to 10 |
| --- | --- | --- | --- | --- | --- | --- |
| 0.0 to 2.2 | 0.2 | 1.5 | 1.6 | 10.8 | 9.8 | 42.0 |
| 2.2 to 4.4 | 0.5 | 6.9 | 19.6 | 30.9 | 58.5 | 128.8 |
| 4.4 to 6.6 | 1.7 | 27.4 | 71.1 | 132.2 | 193.3 | 281.7 |
| 6.6 to 8.8 | 1.6 | 19.5 | 46.4 | 92.3 | 129.1 | 158.3 |
| 8.8 to 11.0 | 2.1 | 24.1 | 61.9 | 116.8 | 167.7 | 173.7 |
| 11.0 to 13.2 | 2.3 | 25.0 | 57.2 | 109.1 | 159.1 | 142.0 |
| 13.2 to 15.4 | 1.5 | 17.2 | 38.6 | 75.7 | 113.4 | 92.8 |
| 15.4 to 17.6 | 1.4 | 14.4 | 33.3 | 67.0 | 102.2 | 77.5 |
| 17.6 to 19.8 | 1.5 | 12.4 | 29.5 | 56.4 | 84.6 | 59.6 |
| 19.8 to 22.0 | 0.9 | 6.8 | 15.9 | 33.8 | 49.3 | 33.6 |
| 22.0 to 24.2 | 1.4 | 8.6 | 21.7 | 40.8 | 58.2 | 35.4 |
| 24.2 to 26.4 | 1.5 | 9.7 | 23.9 | 44.2 | 65.6 | 38.1 |
| 26.4 to 28.6 | 1.1 | 9.2 | 23.1 | 43.0 | 61.7 | 37.4 |
| 28.6 to 30.8 | 0.9 | 8.0 | 19.7 | 37.1 | 55.2 | 32.6 |
| 30.8 to 33.0 | 0.8 | 7.9 | 18.1 | 34.7 | 51.4 | 29.6 |
| 33.0 to 35.2 | 0.9 | 8.4 | 22.2 | 39.8 | 61.2 | 34.0 |
| 35.2 to 37.4 | 0.7 | 5.5 | 13.7 | 24.5 | 38.2 | 20.0 |
| 37.4 to 39.6 | 0.5 | 3.5 | 10.5 | 19.1 | 27.9 | 14.6 |
| 39.6 to 41.8 | 1.0 | 7.6 | 19.9 | 34.9 | 50.4 | 27.1 |
| 41.8 to 44.0 | 0.8 | 5.0 | 14.2 | 23.3 | 36.6 | 18.9 |
| 44.0 to 46.2 | 0.9 | 5.3 | 15.2 | 25.9 | 38.5 | 20.0 |
| 46.2 to 48.4 | 0.2 | 2.1 | 5.2 | 9.0 | 13.0 | 6.7 |
| 48.4 to 50.6 | 0.6 | 3.8 | 9.6 | 15.2 | 23.8 | 12.0 |
| 50.6 to 52.8 | 0.3 | 3.5 | 8.8 | 14.7 | 23.3 | 11.7 |
| 52.8 to 55.0 | 0.7 | 6.2 | 15.5 | 26.6 | 43.4 | 20.9 |
| 55.0 to 57.2 | 0.8 | 6.7 | 17.7 | 32.3 | 47.8 | 23.6 |
| 57.2 to 59.4 | 1.0 | 8.0 | 20.6 | 35.5 | 55.7 | 26.8 |
| 59.4 to 61.6 | 0.9 | 6.2 | 16.2 | 28.1 | 44.5 | 21.1 |
| 61.6 to 63.8 | 0.7 | 4.3 | 11.8 | 20.4 | 29.1 | 14.6 |
| 63.8 to 66.0 | 1.0 | 7.4 | 19.4 | 36.8 | 52.5 | 25.6 |
| 66.0 to 68.2 | 0.8 | 5.4 | 15.1 | 28.7 | 41.3 | 19.7 |
| 68.2 to 70.4 | 0.8 | 5.4 | 13.6 | 24.1 | 35.9 | 17.2 |
| 70.4 to 72.6 | 0.7 | 3.7 | 9.6 | 18.0 | 24.4 | 12.1 |
| 72.6 to 74.8 | 0.6 | 2.8 | 8.9 | 14.6 | 21.6 | 10.3 |
| 74.8 to 77.0 | 1.1 | 4.8 | 12.9 | 22.6 | 34.8 | 16.1 |
| 77.0 to 79.2 | 0.8 | 2.8 | 8.0 | 14.0 | 22.4 | 10.0 |
| 79.2 to 81.4 | 1.0 | 3.7 | 10.0 | 17.4 | 26.8 | 12.2 |
| 81.4 to 83.6 | 0.7 | 3.2 | 7.5 | 14.2 | 20.2 | 9.5 |
| 83.6 to 85.8 | 0.6 | 2.2 | 6.5 | 10.8 | 17.2 | 7.7 |

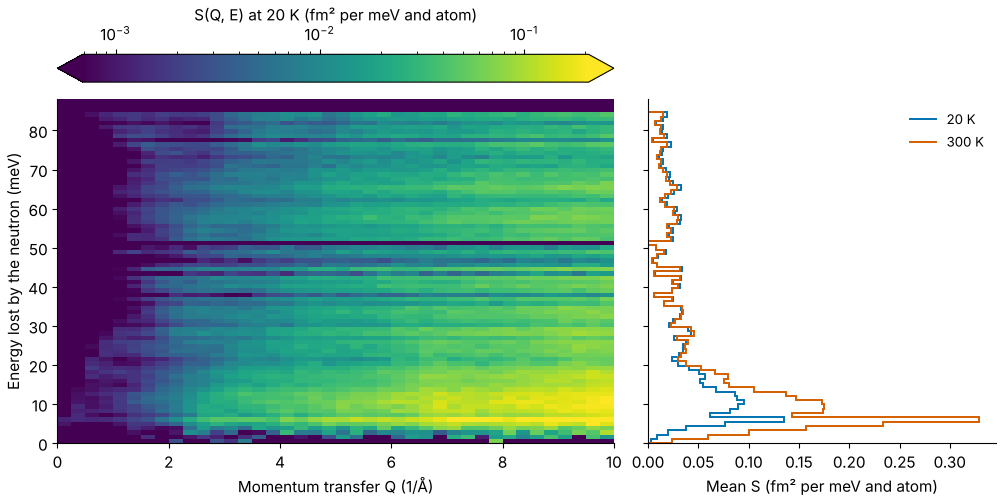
The coherent one-phonon scattering by a powder of F1 at 20 K (left, on a logarithmic scale), and its mean over Q from 2 to 10 1/Å at two temperatures (right). The speckle comes from sampling 100 vectors in each shell of Q.

These are the peaks of the mean spectrum at 20 K. A peak is a bin, 1.10 meV wide, that stands over three combined standard errors above the dip between it and any higher one. The search starts after the first bin that lies wholly above 0.1 THz, and at most the ten highest are listed.

| Energy (meV) | THz | S (fm² per meV and atom) | Standard error of S over ten batches of directions |
| --- | --- | --- | --- |
| 6.0 | 1.46 | 0.1354 | ±0.0027 |
| 10.4 | 2.53 | 0.0958 | ±0.0013 |
| 17.0 | 4.12 | 0.0568 | ±0.0013 |
| 25.8 | 6.25 | 0.0374 | ±0.0005 |
| 28.0 | 6.78 | 0.0423 | ±0.0008 |
| 33.5 | 8.11 | 0.0335 | ±0.0007 |
| 42.3 | 10.23 | 0.0330 | ±0.0005 |
| 44.5 | 10.77 | 0.0335 | ±0.0009 |
| 57.7 | 13.96 | 0.0328 | ±0.0005 |
| 65.4 | 15.82 | 0.0324 | ±0.0007 |

## Limits

As a test, six supercells were drawn from the harmonic phonons' own distribution of displacements, with zero-point motion. This is the rms force that the harmonic constants miss in them, as a share of the whole, at the first of 100, 300 and 600 K where it passes 40%. The test's supercell is smaller than the phonons', and has harmonic constants of its own. A large share need not shift an element's mean frequency much.

| T (K) | All atoms of F1 | Li | O | Na | S | Cu | Ag | In | Sn |
| --- | --- | --- | --- | --- | --- | --- | --- | --- | --- |
| 600 | 35% | 43% | 30% | 56% | 38% | 59% | 50% | 38% | 26% |

The bars cover the sampling alone. Incoherent scattering, absorption, scattering by several phonons and the modes' widths are left out, as is which Q and E an instrument can reach. For Cu in F1 59% of the rms force isn't harmonic at 600 K, so that element's motion is rough from there. No separate long-range electric term is added to the phonons, so the splitting of longitudinal from transverse optical modes is missing at Γ and rough near it. Neutrons are strongly absorbed by natural In, and that absorption is left out.
